# Band edges against the vacuum: Lu2Cr3I12F3, polymorph S1

The nominal charges in Lu2Cr3I12F3 are Lu +3, Cr +3, I -1 and F -1.

## Set-up

The slabs are cut from polymorph S1, as DFT relaxed it. All the spins start parallel, as in the lowest order that fits the crystal's cell. No other order or filling of the orbitals was tried in the slabs. U is 2 eV on Cr, as calculated for this crystal. The crystal's cell and atoms were relaxed without U, and are kept. The slabs are those of the surface energies, with the same indices.

A crystal's levels have no zero of their own, so a slab ties them to the vacuum. A thin slab's own levels are moved by its faces and by confinement, so the crystal's edges are carried into it instead, by the potential at the cores of the atoms in its middle. The ionisation energy runs from the valence top to the vacuum, and the electron affinity from the conduction bottom. Both depend on the face, through its dipole.

## The crystal

In r²SCAN+rVV10+U on a 2×2×2 mesh, VASP printed the potential at each atom's core, and the levels at the k-points of the two edges:

```
 average (electrostatic) potential at core
       1-120.9003       2-120.9003       3-120.6558       4-120.6556       5-120.6558
       6-120.6556       7-101.4810       8-101.4810       9-101.4303      10-101.4303
      11-101.4810      12-101.4810      13 -97.8971      14 -98.1270      15 -98.0253
      16 -98.1269      17 -98.0255      18 -97.8971      19 -98.0253      20 -98.1270
      21 -98.0255      22 -98.1269      23 -98.0770      24 -98.1210      25 -98.0724
      26 -98.0723      27 -98.0918      28 -98.0918      29 -97.9261      30 -97.9261
      31 -97.9261      32 -97.9261      33 -98.1210      34 -98.0770      35 -98.0724
      36 -98.0723      37 -41.0677      38 -41.0674      39 -41.0674      40 -41.0677

 spin component 1
 k-point     5 :       0.0000    0.0000    0.5000
  band No.  band energies     occupation 
    204       1.6477      1.00000
    205       1.8645      1.00000
    206       1.9303      1.00000
    207       3.2764      0.00000
    208       3.3327      0.00000
    209       3.5421      0.00000

 spin component 1
 k-point     6 :       0.5000    0.0000    0.5000
  band No.  band energies     occupation 
    204       1.6004      1.00000
    205       1.6076      1.00000
    206       1.8468      1.00000
    207       3.2487      0.00000
    208       3.2713      0.00000
    209       3.3163      0.00000
```

The highest filled level is 1.930 eV and the lowest empty one 3.249, on the crystal's own zero. The gap on this mesh is 1.319 eV.

## The (010) face

The slab has 80 atoms in 2 repeats of the crystal, and as cut is 10.6 Å thick. No thicker one was run in DFT.

This is VASP's electrostatic energy of an electron, averaged over planes, on the slab's own zero. Each pair is a height above the slab's middle in Å and the energy in eV.

```
−12.41 3.972; −11.91 3.972; −11.41 3.972; −10.91 3.972; −10.41 3.972; −9.91 3.972; −9.41 3.972; −8.91 3.971; −8.41 3.966; −7.91 3.941; −7.41 3.824; −6.91 3.286; −6.41 0.520; −5.91 −5.003; −5.41 −6.151; −4.91 −3.213; −4.41 −0.098; −3.91 0.269; −3.41 −3.697; −2.91 −6.256; −2.41 −2.974; −1.91 −0.324; −1.41 −4.838; −0.91 −9.131; −0.41 −6.808; 0.09 −3.755; 0.59 −8.364; 1.09 −8.253; 1.59 −2.756; 2.09 −0.476; 2.59 −4.599; 3.09 −5.966; 3.59 −2.154; 4.09 0.574; 4.59 −0.819; 5.09 −4.572; 5.59 −6.286; 6.09 −3.413; 6.59 2.055; 7.09 3.562; 7.59 3.885; 8.09 3.954; 8.59 3.969; 9.09 3.972; 9.59 3.972; 10.09 3.972; 10.59 3.972; 11.09 3.972; 11.59 3.972; 12.09 3.972; 12.59 3.972
```

The vacuum level, read 1.5 Å from the cell's edge, is 3.972 eV. It changes by 0.000 eV over the next 0.7 Å inward.

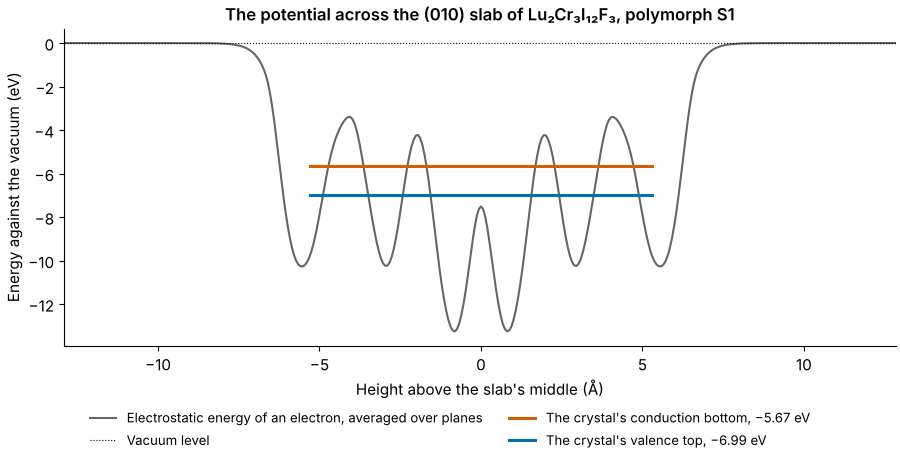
The potential across the (010) slab in r²SCAN+rVV10+U, with the crystal's band edges placed on it.

VASP printed the potential at each atom's core, and the levels at the k-points of the slab's highest filled one and its lowest empty one:

```
 average (electrostatic) potential at core
       1-123.7944       2-123.7943       3-125.8909       4-125.8909       5-125.6172
       6-125.6172       7-125.6172       8-125.6172       9-125.8909      10-125.8909
      11-123.7943      12-123.7944      13-106.0305      14-106.0304      15-105.8034
      16-106.3542      17-106.4657      18-106.4657      19-106.4657      20-106.4657
      21-106.3542      22-105.8034      23-106.0305      24-106.0304      25-101.9751
      26-101.9751      27-101.5956      28-101.5956      29-101.8681      30-101.8681
      31-102.0651      32-102.0651      33-102.8638      34-103.1185      35-103.1577
      36-102.9999      37-103.1576      38-102.8638      39-102.9999      40-103.1186
      41-103.0122      42-103.0122      43-103.0705      44-103.0706      45-102.9027
      46-102.9028      47-102.9238      48-102.9238      49-102.9238      50-102.9238
      51-102.9027      52-102.9028      53-103.0705      54-103.0706      55-103.0122
      56-103.0122      57-102.8638      58-103.1185      59-103.1577      60-102.9999
      61-103.1576      62-102.8638      63-103.1186      64-102.9999      65-102.0651
      66-102.0651      67-101.8681      68-101.8681      69-101.5956      70-101.5956
      71-101.9751      72-101.9751      73 -45.3149      74 -45.3149      75 -46.0159
      76 -46.0159      77 -46.0159      78 -46.0159      79 -45.3149      80 -45.3149

 spin component 1
 k-point     1 :       0.0000    0.0000    0.0000
  band No.  band energies     occupation 
    410      -2.5120      1.00000
    411      -2.1657      1.00000
    412      -2.1655      1.00000
    413      -1.8655      0.00000
    414      -1.8639      0.00000
    415      -1.7118      0.00000

 spin component 1
 k-point     2 :       0.3333    0.0000    0.0000
  band No.  band energies     occupation 
    410      -2.7676      1.00000
    411      -2.5741      1.00000
    412      -2.5732      1.00000
    413      -1.9652      0.00000
    414      -1.9648      0.00000
    415      -1.8965      0.00000
```

The potential at each atom's core, in eV, is compared with that at the same site of the crystal. The atoms marked as inner give the shift between the two zeros, and the others show how far the face's influence reaches.

| Atom | Height (Å) | In the slab | In the crystal | Shift | Inner |
| --- | --- | --- | --- | --- | --- |
| F 1 | −6.04 | −123.794 | −120.656 | −3.139 |  |
| F 2 | −6.04 | −123.794 | −120.656 | −3.139 |  |
| I 25 | −5.75 | −101.975 | −98.025 | −3.950 |  |
| I 26 | −5.75 | −101.975 | −98.025 | −3.950 |  |
| I 29 | −5.63 | −101.868 | −98.127 | −3.741 |  |
| I 30 | −5.63 | −101.868 | −98.127 | −3.741 |  |
| I 27 | −5.56 | −101.596 | −97.926 | −3.669 |  |
| I 28 | −5.56 | −101.596 | −97.926 | −3.669 |  |
| I 31 | −5.50 | −102.065 | −98.072 | −3.993 |  |
| I 32 | −5.50 | −102.065 | −98.072 | −3.993 |  |
| Cr 13 | −4.79 | −106.031 | −101.481 | −4.550 |  |
| Cr 14 | −4.79 | −106.030 | −101.481 | −4.549 |  |
| Cr 15 | −4.78 | −105.803 | −101.430 | −4.373 |  |
| Lu 73 | −4.69 | −45.315 | −41.067 | −4.248 |  |
| Lu 74 | −4.69 | −45.315 | −41.068 | −4.247 |  |
| I 33 | −3.06 | −102.864 | −97.897 | −4.967 |  |
| I 38 | −3.06 | −102.864 | −97.897 | −4.967 |  |
| I 34 | −2.97 | −103.118 | −98.077 | −5.041 |  |
| I 40 | −2.97 | −103.119 | −98.077 | −5.042 |  |
| I 36 | −2.94 | −103.000 | −98.092 | −4.908 |  |
| I 39 | −2.94 | −103.000 | −98.092 | −4.908 |  |
| I 35 | −2.93 | −103.158 | −98.121 | −5.037 |  |
| I 37 | −2.93 | −103.158 | −98.121 | −5.037 |  |
| F 3 | −2.83 | −125.891 | −120.900 | −4.991 |  |
| F 4 | −2.83 | −125.891 | −120.900 | −4.991 |  |
| Lu 75 | −1.03 | −46.016 | −41.068 | −4.948 | yes |
| Lu 76 | −1.03 | −46.016 | −41.067 | −4.949 | yes |
| Cr 16 | −0.97 | −106.354 | −101.430 | −4.924 | yes |
| Cr 17 | −0.96 | −106.466 | −101.481 | −4.985 | yes |
| Cr 18 | −0.96 | −106.466 | −101.481 | −4.985 | yes |
| I 41 | −0.91 | −103.012 | −98.072 | −4.940 | yes |
| I 42 | −0.91 | −103.012 | −98.072 | −4.940 | yes |
| I 43 | −0.90 | −103.070 | −98.127 | −4.944 | yes |
| I 44 | −0.90 | −103.071 | −98.127 | −4.944 | yes |
| I 45 | −0.89 | −102.903 | −97.926 | −4.977 | yes |
| I 46 | −0.89 | −102.903 | −97.926 | −4.977 | yes |
| I 47 | −0.74 | −102.924 | −98.025 | −4.898 | yes |
| I 48 | −0.74 | −102.924 | −98.025 | −4.898 | yes |
| F 5 | −0.58 | −125.617 | −120.656 | −4.962 | yes |
| F 6 | −0.58 | −125.617 | −120.656 | −4.961 | yes |
| F 7 | 0.58 | −125.617 | −120.656 | −4.962 | yes |
| F 8 | 0.58 | −125.617 | −120.656 | −4.961 | yes |
| I 49 | 0.74 | −102.924 | −98.025 | −4.898 | yes |
| I 50 | 0.74 | −102.924 | −98.025 | −4.898 | yes |
| I 51 | 0.89 | −102.903 | −97.926 | −4.977 | yes |
| I 52 | 0.89 | −102.903 | −97.926 | −4.977 | yes |
| I 53 | 0.90 | −103.070 | −98.127 | −4.944 | yes |
| I 54 | 0.90 | −103.071 | −98.127 | −4.944 | yes |
| I 55 | 0.91 | −103.012 | −98.072 | −4.940 | yes |
| I 56 | 0.91 | −103.012 | −98.072 | −4.940 | yes |
| Cr 19 | 0.96 | −106.466 | −101.481 | −4.985 | yes |
| Cr 20 | 0.96 | −106.466 | −101.481 | −4.985 | yes |
| Cr 21 | 0.97 | −106.354 | −101.430 | −4.924 | yes |
| Lu 77 | 1.03 | −46.016 | −41.067 | −4.949 | yes |
| Lu 78 | 1.03 | −46.016 | −41.068 | −4.948 | yes |
| F 9 | 2.83 | −125.891 | −120.900 | −4.991 |  |
| F 10 | 2.83 | −125.891 | −120.900 | −4.991 |  |
| I 59 | 2.93 | −103.158 | −98.121 | −5.037 |  |
| I 61 | 2.93 | −103.158 | −98.121 | −5.037 |  |
| I 60 | 2.94 | −103.000 | −98.092 | −4.908 |  |
| I 64 | 2.94 | −103.000 | −98.092 | −4.908 |  |
| I 58 | 2.97 | −103.118 | −98.077 | −5.041 |  |
| I 63 | 2.97 | −103.119 | −98.077 | −5.042 |  |
| I 57 | 3.06 | −102.864 | −97.897 | −4.967 |  |
| I 62 | 3.06 | −102.864 | −97.897 | −4.967 |  |
| Lu 79 | 4.69 | −45.315 | −41.068 | −4.247 |  |
| Lu 80 | 4.69 | −45.315 | −41.067 | −4.248 |  |
| Cr 22 | 4.78 | −105.803 | −101.430 | −4.373 |  |
| Cr 23 | 4.79 | −106.031 | −101.481 | −4.550 |  |
| Cr 24 | 4.79 | −106.030 | −101.481 | −4.549 |  |
| I 65 | 5.50 | −102.065 | −98.072 | −3.993 |  |
| I 66 | 5.50 | −102.065 | −98.072 | −3.993 |  |
| I 69 | 5.56 | −101.596 | −97.926 | −3.669 |  |
| I 70 | 5.56 | −101.596 | −97.926 | −3.669 |  |
| I 67 | 5.63 | −101.868 | −98.127 | −3.741 |  |
| I 68 | 5.63 | −101.868 | −98.127 | −3.741 |  |
| I 71 | 5.75 | −101.975 | −98.025 | −3.950 |  |
| I 72 | 5.75 | −101.975 | −98.025 | −3.950 |  |
| F 11 | 6.04 | −123.794 | −120.656 | −3.139 |  |
| F 12 | 6.04 | −123.794 | −120.656 | −3.139 |  |

The 30 inner atoms' mean shift is −4.949 eV, with a scatter of 0.026.

So the crystal's valence top lies at 1.930 + (−4.949) = −3.019 eV on the slab's zero. The ionisation energy is 3.972 − (−3.019) = 6.991 eV. The electron affinity is that less the gap, 6.991 − 1.319 = 5.672 eV.

To test the mesh, the slab's starting geometry is run on 3×1×1 and on 4×2×1. The cores' potentials and the planar averages, on each in turn:

```
 average (electrostatic) potential at core
       1-123.8366       2-123.8366       3-126.0024       4-126.0024       5-125.6394
       6-125.6394       7-125.6394       8-125.6394       9-126.0024      10-126.0024
      11-123.8366      12-123.8366      13-105.9775      14-105.9775      15-105.7480
      16-106.3506      17-106.4899      18-106.4899      19-106.4899      20-106.4899
      21-106.3506      22-105.7480      23-105.9775      24-105.9775      25-102.0064
      26-102.0064      27-101.5856      28-101.5856      29-101.8763      30-101.8763
      31-102.0330      32-102.0330      33-102.8709      34-103.1493      35-103.1842
      36-103.0477      37-103.1842      38-102.8709      39-103.0477      40-103.1493
      41-103.0267      42-103.0267      43-103.0937      44-103.0937      45-102.9345
      46-102.9345      47-102.9589      48-102.9589      49-102.9589      50-102.9589
      51-102.9345      52-102.9345      53-103.0937      54-103.0937      55-103.0267
      56-103.0267      57-102.8709      58-103.1493      59-103.1842      60-103.0477
      61-103.1842      62-102.8709      63-103.1493      64-103.0477      65-102.0330
      66-102.0330      67-101.8763      68-101.8763      69-101.5856      70-101.5856
      71-102.0064      72-102.0064      73 -45.2947      74 -45.2947      75 -46.0589
      76 -46.0589      77 -46.0589      78 -46.0589      79 -45.2947      80 -45.2947

−11.41 3.979; −9.91 3.978; −8.41 3.973; −6.91 3.488; −5.41 −6.303; −3.91 0.093; −2.41 −3.134; −0.91 −9.159; 0.59 −8.390; 2.09 −0.623; 3.59 −2.140; 5.09 −5.515; 6.59 2.629; 8.09 3.965; 9.59 3.978; 11.09 3.979

 average (electrostatic) potential at core
       1-123.8359       2-123.8359       3-126.0017       4-126.0017       5-125.6389
       6-125.6389       7-125.6389       8-125.6389       9-126.0017      10-126.0017
      11-123.8359      12-123.8359      13-105.9767      14-105.9767      15-105.7468
      16-106.3497      17-106.4888      18-106.4888      19-106.4888      20-106.4888
      21-106.3497      22-105.7468      23-105.9767      24-105.9767      25-102.0058
      26-102.0058      27-101.5847      28-101.5847      29-101.8755      30-101.8755
      31-102.0324      32-102.0324      33-102.8703      34-103.1485      35-103.1834
      36-103.0467      37-103.1834      38-102.8703      39-103.0467      40-103.1485
      41-103.0259      42-103.0259      43-103.0930      44-103.0930      45-102.9339
      46-102.9338      47-102.9584      48-102.9584      49-102.9584      50-102.9584
      51-102.9339      52-102.9338      53-103.0930      54-103.0930      55-103.0259
      56-103.0259      57-102.8703      58-103.1485      59-103.1834      60-103.0467
      61-103.1834      62-102.8703      63-103.1485      64-103.0467      65-102.0324
      66-102.0324      67-101.8755      68-101.8755      69-101.5847      70-101.5847
      71-102.0058      72-102.0058      73 -45.2939      74 -45.2939      75 -46.0584
      76 -46.0584      77 -46.0584      78 -46.0584      79 -45.2939      80 -45.2939

−11.41 3.978; −9.91 3.978; −8.41 3.973; −6.91 3.488; −5.41 −6.303; −3.91 0.094; −2.41 −3.134; −0.91 −9.158; 0.59 −8.390; 2.09 −0.623; 3.59 −2.140; 5.09 −5.514; 6.59 2.629; 8.09 3.965; 9.59 3.978; 11.09 3.978
```

The vacuum level less the inner cores' mean is 3.979 − (−99.117) = 103.096 eV on the first, and 3.978 − (−99.116) = 103.094 on the second.

At each point of the relaxation the driver returned the mean vacuum level and the held cores' mean potential, in eV.

| Point | Vacuum | Cores | Difference |
| --- | --- | --- | --- |
| 1 | 3.979 | −99.117 | 103.096 |
| 2 | 3.972 | −99.091 | 103.063 |

For both energies the error in eV is 0.026 for the inner cores' scatter, 0.033 for the last step of the relaxation and 0.002 for the mesh, which combine as √(0.026² + 0.033² + 0.002²) = 0.042. The slab's highest filled level lies 0.85 eV above the crystal's valence top. Within the atoms' spheres it is 88% I p, 9% Cr d and 2% Lu d, with 100% on the 38% of the atoms that lie within 2.5 Å of the outermost. The slab's lowest empty level lies 0.27 eV below the crystal's conduction bottom. Within the atoms' spheres it is 69% Cr d and 29% I p, with 78% on the 38% of the atoms that lie within 2.5 Å of the outermost.

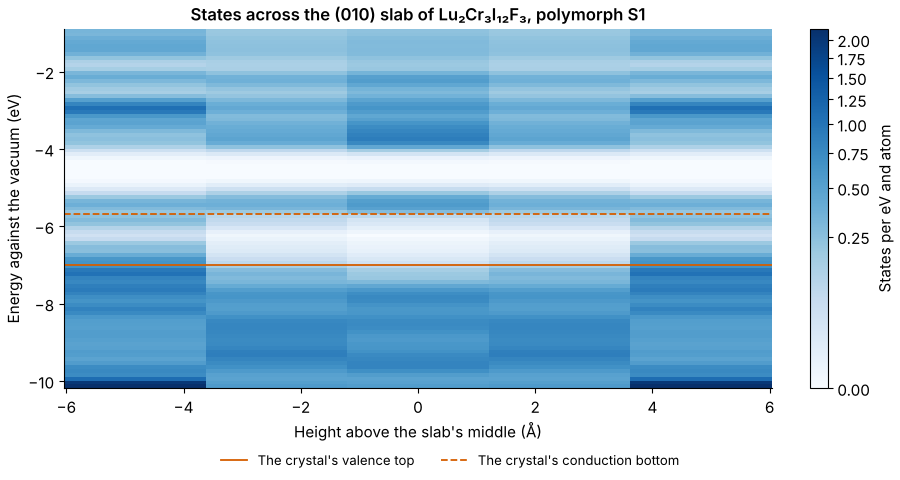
The density of states in slices across the (010) slab in r²SCAN+rVV10+U, counting only what lies within the atoms' spheres, with each atom shared between its two nearest slices. It comes from a 3×1×1 mesh with each level broadened by a Gaussian of 0.1 eV, so edges are blurred and a wide band can show false dips. The colour scale is stretched at its low end, so that faint states show.

These are the states per eV and atom near the edges, by slices of height in Å, for the upper half of the slab. Energies are in eV from the crystal's valence top.

| Energy | −1.2 to 1.2 | 1.2 to 3.6 | 3.6 to 6.0 |
| --- | --- | --- | --- |
| −2.35 | 0.747 | 0.895 | 0.540 |
| −2.15 | 0.624 | 0.796 | 0.500 |
| −1.95 | 0.577 | 0.739 | 0.519 |
| −1.75 | 0.667 | 0.784 | 0.540 |
| −1.55 | 0.747 | 0.793 | 0.525 |
| −1.35 | 0.677 | 0.672 | 0.590 |
| −1.15 | 0.598 | 0.527 | 0.835 |
| −0.95 | 0.735 | 0.585 | 0.646 |
| −0.75 | 0.710 | 0.617 | 0.832 |
| −0.55 | 0.437 | 0.411 | 0.878 |
| −0.35 | 0.203 | 0.288 | 0.814 |
| −0.15 | 0.158 | 0.273 | 0.950 |
| 0.05 | 0.035 | 0.085 | 0.638 |
| 0.25 | 0.010 | 0.030 | 0.403 |
| 0.45 | 0.003 | 0.011 | 0.266 |
| 0.65 | 0.000 | 0.002 | 0.069 |
| 0.85 | 0.001 | 0.005 | 0.064 |
| 1.05 | 0.017 | 0.058 | 0.226 |
| 1.25 | 0.087 | 0.099 | 0.235 |
| 1.45 | 0.499 | 0.324 | 0.288 |
| 1.65 | 0.529 | 0.349 | 0.329 |
| 1.85 | 0.205 | 0.136 | 0.070 |
| 2.05 | 0.012 | 0.009 | 0.002 |
| 2.25 | 0.000 | 0.000 | 0.000 |
| 2.45 | 0.000 | 0.000 | 0.000 |
| 2.65 | 0.000 | 0.000 | 0.000 |
| 2.85 | 0.031 | 0.016 | 0.009 |
| 3.05 | 0.441 | 0.235 | 0.132 |
| 3.25 | 0.898 | 0.472 | 0.251 |
| 3.45 | 0.791 | 0.415 | 0.293 |
| 3.65 | 0.628 | 0.354 | 0.479 |

## The alignment

| Face | Ionisation energy, r²SCAN+rVV10+U (eV) | Electron affinity (eV) |
| --- | --- | --- |
| (010) | 6.99 | 5.67 |

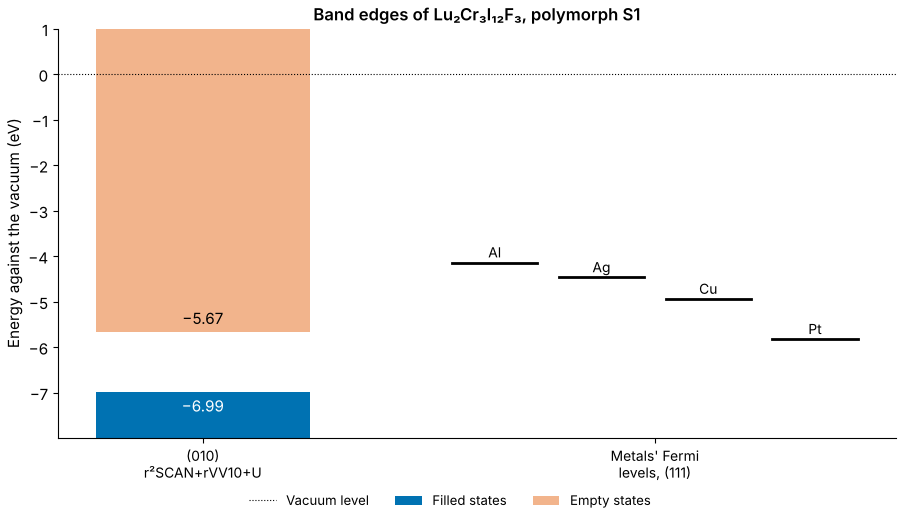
The band edges against the vacuum, face by face, beside the Fermi levels of metals as calculated in r²SCAN+rVV10.

In r²SCAN+rVV10+U the (010) slab has a filled level 0.85 eV above the valence top, with 100% of it on the outer 38% of the atoms and an empty level 0.27 eV below the conduction bottom, with 78% of it on the outer 38% of the atoms.

By the Schottky–Mott rule a metal of work function Φ has a barrier of Φ less the affinity for electrons, and of the ionisation energy less Φ for holes. A negative barrier means that carriers spill in. Real interfaces have states of their own, which draw the barriers toward a common value. The metals' work functions come from (111) slabs, calculated in r²SCAN+rVV10 by the same method. For each, the Fermi level and the planar average were:

```
Al, 9 layers, 20×20×1 mesh

 E-fermi :   4.0038     XC(G=0):  -7.6679     alpha+bet : -9.9940

−14.64 8.146; −13.14 8.146; −11.64 8.032; −10.14 3.371; −8.64 −3.695; −7.14 −11.490; −5.64 3.044; −4.14 −6.661; −2.64 −9.401; −1.14 3.188; 0.36 −9.142; 1.86 −6.858; 3.36 3.047; 4.86 −11.383; 6.36 −4.547; 7.86 2.814; 9.36 −13.411; 10.86 7.278; 12.36 8.130; 13.86 8.147; 15.36 8.145
```

So Al has 8.146 − (4.004) = 4.14 eV.

```
Ag, 9 layers, 20×20×1 mesh

 E-fermi :   3.0705     XC(G=0):  -8.9833     alpha+bet : -6.3007

−15.12 7.538; −13.62 7.537; −12.12 7.489; −10.62 5.384; −9.12 −10.134; −7.62 −4.396; −6.12 2.654; −4.62 −13.264; −3.12 0.235; −1.62 −0.237; −0.12 −13.071; 1.38 2.918; 2.88 −5.026; 4.38 −9.917; 5.88 3.656; 7.38 −9.875; 8.88 −4.741; 10.38 3.585; 11.88 7.450; 13.38 7.536; 14.88 7.538
```

So Ag has 7.538 − (3.070) = 4.47 eV.

```
Cu, 10 layers, 22×22×1 mesh

 E-fermi :   1.7365     XC(G=0):  -9.4817     alpha+bet : -7.3724

−14.81 6.679; −13.31 6.674; −11.81 6.627; −10.31 4.255; −8.81 −5.879; −7.31 −8.695; −5.81 −1.137; −4.31 0.255; −2.81 −7.567; −1.31 −7.301; 0.19 0.661; 1.69 −1.623; 3.19 −9.003; 4.69 −5.147; 6.19 1.355; 7.69 −3.765; 9.19 −9.046; 10.69 5.743; 12.19 6.656; 13.69 6.675; 15.19 6.680
```

So Cu has 6.679 − (1.736) = 4.94 eV.

```
Pt, 9 layers, 20×20×1 mesh

 E-fermi :   4.3449     XC(G=0): -10.1580     alpha+bet : -9.2344

−14.69 10.172; −13.19 10.170; −11.69 10.127; −10.19 6.765; −8.69 −10.223; −7.19 −10.721; −5.69 3.965; −4.19 −12.144; −2.69 −10.215; −1.19 3.995; 0.31 −12.902; 1.81 −9.117; 3.31 3.831; 4.81 −13.684; 6.31 −8.427; 7.81 4.113; 9.31 −14.334; 10.81 9.616; 12.31 10.164; 13.81 10.171; 15.31 10.172
```

So Pt has 10.172 − (4.345) = 5.83 eV.

The barriers are those on (010) in r²SCAN+rVV10+U, whose ionisation energy is 6.99 eV and affinity 5.67 eV.

| Metal | Φ on (111) (eV) | Barrier for electrons (eV) | Barrier for holes (eV) |
| --- | --- | --- | --- |
| Al | 4.14 | −1.53 | 2.85 |
| Ag | 4.47 | −1.20 | 2.52 |
| Cu | 4.94 | −0.73 | 2.05 |
| Pt | 5.83 | 0.16 | 1.16 |

## Wall times

VASP, r²SCAN+rVV10+U: the crystal of 40 atoms on a 2×2×2 mesh took 38 minutes on a machine with 16 CPU cores.

## Result

On (010), the lowest of the faces that give band edges in DFT, the ionisation energy is 6.99 ± 0.04 eV and the electron affinity 5.67 ± 0.04 eV in r²SCAN+rVV10+U, with a gap of 1.32 eV. The error in eV is 0.026 for the inner cores' scatter, 0.033 for the last step of the relaxation and 0.002 for the mesh, which combine as √(0.026² + 0.033² + 0.002²) = 0.042, and leaves out the functional's own.

By the Schottky–Mott rule, which ignores the interface's own states, the barrier for electrons from Al is none, and that for holes from Pt is 1.16 eV. Water's redox levels weren't simulated, so nothing is claimed about splitting it.

## Limits

The faces are clean and in vacuum. Water, adsorbates or another termination add dipoles, which would move these levels. Spin–orbit coupling is left out, and would move an edge that lies on a heavy element. An edge that lies in a shell with a U moves with that U, whose own error isn't in the bar, and multiplets are left out. There is no hybrid correction, since its run on the slab didn't finish.

The electronic cycles of (010) met their limit on the energy while the density's residual was still 0.031, so its levels against the vacuum are less sure than an error bar would say.

Further known sources of error: the electrons' incomplete convergence.
